# Photoelasticity: Sr6Eu3Mn2CoCl24, polymorph S943

The nominal charges in Sr6Eu3Mn2CoCl24 are Sr +2, Eu +2, Mn +2, Co +2 and Cl -1.

The modes are from r²SCAN+rVV10 with a Hubbard U of 4.06 eV on Co, 2.63 eV on Eu and 2.85 eV on Mn, and the response to a field from HSE06, in our DFT code. The log of the vibrations tells of the spins and the U.

A strain changes the refractive indices. The photoelastic tensor p is the slope of the inverse of ε∞ against the strain.

The relaxed cell was strained in each of the six ways, in both senses, with the atoms held at their fractional places. The stress in GPa, positive in tension, and the forces in eV/Å are from r²SCAN+rVV10 with a Hubbard U of 4.06 eV on Co, 2.63 eV on Eu and 2.85 eV on Mn on a mesh of 4×4×3 k-points. ε∞ is from HSE06 on a mesh of 2×2×2. Shears are engineering strains, and tensors are listed as xx, yy, zz, yz, xz and xy. Our DFT code returned:

```
strain xx +1%
stress 0.7156 0.3083 0.3102 0.0233 0.0013 -0.0072
ε∞ 3.115906 3.091386 3.105467 0.008327 0.000746 -0.000909
Cl1 -0.00469 0.00772 -0.00968
Cl2 -0.00711 -0.00921 0.00826
Cl3 0.00509 -0.01074 0.00631
Cl4 0.00014 -0.01444 0.01984
Cl5 0.00050 0.01380 -0.00379
Cl6 -0.02874 0.00400 0.01699
Cl7 0.00543 -0.01349 -0.00344
Cl8 -0.00035 0.01755 -0.01124
Cl9 0.00111 -0.03028 -0.00070
Cl10 0.02050 -0.01011 -0.02079
Cl11 -0.01544 -0.01091 -0.01088
Cl12 0.00318 -0.00499 -0.02703
Cl13 -0.00452 0.00543 0.00189
Cl14 -0.00542 -0.01761 -0.00322
Cl15 -0.08659 -0.00232 0.01057
Cl16 0.00274 -0.00885 0.01865
Cl17 -0.00394 0.01583 -0.00336
Cl18 -0.00146 0.02459 -0.00089
Cl19 -0.00035 0.02122 -0.00208
Cl20 0.01004 0.00357 0.00271
Cl21 0.02156 -0.06243 0.01094
Cl22 0.09741 -0.00402 0.00631
Cl23 0.02619 -0.00294 0.02026
Cl24 -0.00994 -0.00453 0.00505
Mn1 -0.00118 0.03453 0.00148
Mn2 0.02215 0.04837 -0.03207
Co1 -0.03746 0.03036 -0.02052
Sr1 -0.00388 0.03329 0.01562
Sr2 0.00193 0.02547 -0.00628
Sr3 0.01876 0.03521 -0.00791
Sr4 -0.01946 0.02720 -0.01875
Sr5 -0.00325 -0.02763 -0.03198
Sr6 0.00294 -0.02010 0.00423
Eu1 -0.00087 -0.04269 0.01708
Eu2 -0.01313 -0.02308 0.02866
Eu3 0.00810 -0.02786 0.01977

strain xx -1%
stress -0.7717 -0.3267 -0.3274 -0.0230 -0.0015 0.0027
ε∞ 3.154737 3.127047 3.144083 0.007604 0.001055 -0.001246
Cl1 0.00564 -0.00779 0.00978
Cl2 0.00838 0.00824 -0.01088
Cl3 -0.00655 0.01006 -0.00967
Cl4 0.00056 0.01805 -0.02125
Cl5 0.00044 -0.01729 0.00165
Cl6 0.02863 -0.00636 -0.01497
Cl7 -0.00500 0.01727 0.00304
Cl8 -0.00031 -0.01982 0.00959
Cl9 -0.00092 0.03141 -0.00131
Cl10 -0.02146 0.00807 0.01831
Cl11 0.01497 0.01151 0.01197
Cl12 -0.00322 0.00293 0.03214
Cl13 0.00416 -0.00580 -0.00404
Cl14 0.00491 0.02133 0.00377
Cl15 0.09315 -0.00062 -0.00574
Cl16 -0.00264 0.00788 -0.02014
Cl17 0.00238 -0.01430 0.01162
Cl18 0.00140 -0.02534 0.00714
Cl19 -0.00135 -0.02523 0.00184
Cl20 -0.01043 -0.00386 -0.00312
Cl21 -0.01869 0.06737 -0.01418
Cl22 -0.10660 0.00584 -0.00890
Cl23 -0.02515 0.00404 -0.02083
Cl24 0.00677 0.00249 -0.00526
Mn1 0.00562 -0.04012 -0.00568
Mn2 -0.01915 -0.05048 0.03148
Co1 0.03624 -0.02751 0.02144
Sr1 -0.00070 -0.03912 -0.01473
Sr2 0.00127 -0.02784 0.00937
Sr3 -0.01872 -0.03494 0.00924
Sr4 0.01806 -0.02683 0.02373
Sr5 0.00374 0.03109 0.02936
Sr6 0.00052 0.02180 -0.00495
Eu1 -0.00150 0.04584 -0.01723
Eu2 0.01328 0.02733 -0.03218
Eu3 -0.00774 0.03063 -0.02038

strain yy +1%
stress 0.3106 0.7633 0.2831 0.0063 0.0023 -0.0016
ε∞ 3.118031 3.090105 3.107429 0.008796 0.000877 -0.001155
Cl1 0.00111 0.03205 0.00897
Cl2 -0.00324 -0.01688 0.00296
Cl3 0.00136 -0.01630 0.00198
Cl4 -0.00368 0.03570 0.02719
Cl5 -0.00154 -0.02639 0.01613
Cl6 -0.01462 -0.01195 -0.00331
Cl7 0.00301 0.01513 -0.01738
Cl8 0.00207 -0.05196 0.02234
Cl9 0.00177 -0.01284 0.00279
Cl10 0.00980 -0.02701 -0.01709
Cl11 -0.00643 -0.01982 -0.01237
Cl12 0.00019 -0.05601 0.01407
Cl13 -0.00173 0.05857 -0.01510
Cl14 -0.00417 0.02532 -0.01648
Cl15 -0.02017 0.09169 -0.02664
Cl16 0.00156 -0.00942 -0.01234
Cl17 -0.00274 0.01839 0.00914
Cl18 -0.01059 0.02800 0.01385
Cl19 0.01366 0.01179 0.00777
Cl20 0.00356 0.02403 0.00699
Cl21 0.00096 -0.02292 0.00212
Cl22 0.02873 0.07334 -0.02474
Cl23 0.01487 -0.03839 0.00541
Cl24 -0.00884 -0.00668 0.00868
Mn1 0.00128 -0.01441 0.02444
Mn2 -0.01559 -0.05891 0.03173
Co1 0.01465 -0.04037 0.02234
Sr1 -0.00334 -0.01765 -0.01225
Sr2 0.00053 -0.00422 0.00183
Sr3 0.00191 -0.01484 0.01295
Sr4 -0.00450 -0.01296 0.01246
Sr5 0.00011 0.01476 -0.02827
Sr6 0.00117 0.02325 -0.01880
Eu1 0.00082 0.03067 -0.04402
Eu2 -0.00445 -0.00840 -0.00026
Eu3 0.00247 0.00565 -0.00706

strain yy -1%
stress -0.3241 -0.8281 -0.2978 -0.0025 -0.0021 -0.0047
ε∞ 3.152446 3.128484 3.141967 0.007146 0.000915 -0.000997
Cl1 -0.00052 -0.03452 -0.01343
Cl2 0.00456 0.01734 -0.00158
Cl3 -0.00280 0.01678 -0.00139
Cl4 0.00448 -0.04170 -0.03072
Cl5 0.00268 0.03164 -0.01942
Cl6 0.01332 0.00912 0.00869
Cl7 -0.00209 -0.01886 0.01778
Cl8 -0.00295 0.06048 -0.02638
Cl9 -0.00154 0.00757 -0.00493
Cl10 -0.01016 0.02672 0.01602
Cl11 0.00546 0.02188 0.01561
Cl12 0.00007 0.05760 -0.01543
Cl13 0.00106 -0.05945 0.01328
Cl14 0.00308 -0.03101 0.01738
Cl15 0.01538 -0.10522 0.03497
Cl16 -0.00139 0.01131 0.01151
Cl17 0.00100 -0.01763 -0.00436
Cl18 0.01063 -0.02277 -0.00792
Cl19 -0.01576 -0.00955 -0.00755
Cl20 -0.00364 -0.02709 -0.01049
Cl21 0.00560 0.02103 -0.00182
Cl22 -0.02740 -0.08225 0.02545
Cl23 -0.01265 0.04097 -0.00387
Cl24 0.00465 0.00543 -0.00847
Mn1 0.00318 0.01127 -0.02830
Mn2 0.01929 0.06831 -0.04115
Co1 -0.01814 0.05148 -0.02818
Sr1 -0.00093 0.02171 0.01964
Sr2 0.00257 0.00732 0.00481
Sr3 -0.00123 0.02091 -0.01596
Sr4 0.00258 0.01792 -0.01269
Sr5 0.00014 -0.01347 0.02708
Sr6 0.00229 -0.02644 0.02214
Eu1 -0.00323 -0.03624 0.04903
Eu2 0.00410 0.00818 -0.00456
Eu3 -0.00172 -0.00882 0.00524

strain zz +1%
stress 0.3108 0.2821 0.6960 0.0338 -0.0055 -0.0032
ε∞ 3.116198 3.091213 3.106606 0.006969 0.000717 -0.001017
Cl1 -0.00449 0.02106 -0.00256
Cl2 -0.00075 -0.01924 0.00005
Cl3 0.00052 -0.02192 -0.00003
Cl4 0.00277 -0.00782 0.01163
Cl5 0.00101 0.00079 -0.03457
Cl6 -0.02913 0.00191 0.00812
Cl7 0.00319 -0.00375 0.01697
Cl8 -0.00095 0.01434 -0.00949
Cl9 -0.00055 -0.00460 -0.00546
Cl10 0.01237 -0.01865 -0.05273
Cl11 -0.00945 -0.02003 -0.03247
Cl12 0.00111 -0.03566 -0.01582
Cl13 -0.00084 0.02589 -0.00970
Cl14 -0.00191 -0.00781 0.01490
Cl15 -0.01647 0.02290 0.00941
Cl16 0.00118 -0.02108 -0.02034
Cl17 -0.00344 0.03189 0.04480
Cl18 0.00297 0.01674 0.02528
Cl19 -0.00470 0.01673 0.02577
Cl20 0.00612 0.01133 0.01126
Cl21 0.00240 -0.01732 -0.02290
Cl22 0.01762 0.02336 -0.01032
Cl23 0.02908 -0.00851 0.02285
Cl24 0.00060 -0.00411 0.00128
Mn1 0.00299 -0.05598 -0.03364
Mn2 0.00213 0.00376 -0.01068
Co1 -0.00794 0.01055 0.01355
Sr1 -0.00725 0.01422 0.02212
Sr2 0.00311 0.01783 0.03318
Sr3 0.00541 0.00561 0.00144
Sr4 -0.00384 0.00183 0.00420
Sr5 -0.00136 0.02784 0.01267
Sr6 0.00288 0.00176 -0.00606
Eu1 -0.00320 -0.01989 0.00889
Eu2 -0.00398 -0.00621 -0.01339
Eu3 0.00275 0.00218 -0.00822

strain zz -1%
stress -0.3268 -0.2987 -0.7471 -0.0395 0.0061 -0.0025
ε∞ 3.154342 3.127102 3.143027 0.009010 0.001085 -0.001145
Cl1 0.00544 -0.02226 0.00275
Cl2 0.00206 0.01984 -0.00201
Cl3 -0.00207 0.02301 -0.00279
Cl4 -0.00210 0.00892 -0.01168
Cl5 -0.00013 0.00039 0.04131
Cl6 0.02988 -0.00500 -0.00588
Cl7 -0.00243 0.00373 -0.02534
Cl8 0.00022 -0.01429 0.01351
Cl9 0.00077 0.00305 0.00730
Cl10 -0.01284 0.01866 0.05290
Cl11 0.00886 0.02205 0.03499
Cl12 -0.00080 0.03554 0.01865
Cl13 0.00029 -0.02725 0.00925
Cl14 0.00098 0.00754 -0.02166
Cl15 0.01203 -0.02725 -0.00930
Cl16 -0.00101 0.02467 0.02511
Cl17 0.00186 -0.03359 -0.04488
Cl18 -0.00312 -0.01616 -0.02566
Cl19 0.00277 -0.01968 -0.03329
Cl20 -0.00644 -0.01305 -0.01119
Cl21 0.00425 0.01613 0.02853
Cl22 -0.01572 -0.02404 0.00532
Cl23 -0.02883 0.00914 -0.02345
Cl24 -0.00515 0.00187 0.00238
Mn1 0.00141 0.05908 0.03467
Mn2 0.00101 -0.00122 0.01086
Co1 0.00431 -0.00552 -0.01444
Sr1 0.00287 -0.01667 -0.02508
Sr2 0.00018 -0.01940 -0.03676
Sr3 -0.00499 -0.00406 0.00299
Sr4 0.00199 -0.00101 0.00200
Sr5 0.00136 -0.03003 -0.02082
Sr6 0.00062 -0.00140 0.00319
Eu1 0.00095 0.02000 -0.01431
Eu2 0.00334 0.00926 0.01849
Eu3 -0.00184 -0.00105 0.01431

strain yz +2%
stress 0.0376 -0.0117 0.0541 0.4624 -0.0015 0.0003
ε∞ 3.136798 3.113037 3.123539 0.005220 0.001029 -0.001141
Cl1 0.00211 0.00863 0.04268
Cl2 0.00524 0.00795 -0.04738
Cl3 -0.00382 0.00718 -0.05314
Cl4 0.00323 0.04305 -0.02005
Cl5 -0.00141 0.03285 0.00095
Cl6 -0.01952 -0.02753 0.03113
Cl7 0.02056 -0.02473 0.00288
Cl8 0.00411 0.03118 0.03343
Cl9 -0.00127 -0.00106 -0.00888
Cl10 -0.00457 -0.02971 -0.02753
Cl11 0.00215 -0.02321 -0.02707
Cl12 0.00344 0.02949 -0.05817
Cl13 -0.00857 -0.01832 0.03167
Cl14 -0.02505 -0.01878 -0.00499
Cl15 0.00317 -0.05201 0.03389
Cl16 0.00842 -0.00835 -0.06642
Cl17 -0.00219 0.02133 0.05700
Cl18 0.01024 0.00421 0.02900
Cl19 -0.01305 -0.00565 0.03002
Cl20 0.00006 0.00828 0.02822
Cl21 0.00493 -0.00945 -0.01888
Cl22 -0.02012 -0.03788 0.03297
Cl23 0.01901 -0.01050 0.01202
Cl24 0.00362 -0.00419 0.00769
Mn1 0.01042 0.00941 -0.11854
Mn2 -0.01170 0.10720 -0.01331
Co1 0.00838 0.09279 -0.00063
Sr1 -0.00156 -0.04859 0.03012
Sr2 -0.00149 -0.01638 0.02732
Sr3 0.01105 0.03391 0.01814
Sr4 -0.01191 0.03237 0.01694
Sr5 0.00263 -0.05116 0.07333
Sr6 -0.00043 -0.04321 0.00516
Eu1 0.00029 -0.07379 -0.02416
Eu2 0.01453 0.02546 -0.03589
Eu3 -0.01095 0.00918 -0.01949

strain yz -2%
stress -0.0549 -0.0293 -0.0924 -0.4631 0.0020 -0.0061
ε∞ 3.133779 3.105364 3.125698 0.010712 0.000772 -0.001030
Cl1 -0.00148 -0.01420 -0.04651
Cl2 -0.00370 -0.00518 0.04883
Cl3 0.00234 -0.00365 0.05406
Cl4 -0.00215 -0.04263 0.01957
Cl5 0.00250 -0.03356 -0.00591
Cl6 0.01996 0.02308 -0.02545
Cl7 -0.02016 0.02473 -0.00192
Cl8 -0.00488 -0.03104 -0.03668
Cl9 0.00119 -0.00144 0.00938
Cl10 0.00399 0.03376 0.03290
Cl11 -0.00283 0.02992 0.03590
Cl12 -0.00360 -0.02169 0.05537
Cl13 0.00781 0.01312 -0.02854
Cl14 0.02438 0.01832 0.00517
Cl15 -0.00698 0.04178 -0.02744
Cl16 -0.00815 0.01201 0.07047
Cl17 0.00075 -0.02231 -0.05688
Cl18 -0.00953 -0.00380 -0.02662
Cl19 0.01055 0.00481 -0.03265
Cl20 -0.00039 -0.01338 -0.03194
Cl21 0.00167 0.00832 0.01937
Cl22 0.02078 0.03161 -0.03323
Cl23 -0.01838 0.01315 -0.01112
Cl24 -0.00795 0.00277 -0.00756
Mn1 -0.00571 -0.00371 0.11283
Mn2 0.01639 -0.10430 0.00380
Co1 -0.01348 -0.08651 -0.00584
Sr1 -0.00239 0.04363 -0.02706
Sr2 0.00419 0.01811 -0.02452
Sr3 -0.01115 -0.03376 -0.02187
Sr4 0.01037 -0.03169 -0.01761
Sr5 -0.00251 0.04230 -0.07696
Sr6 0.00366 0.04426 -0.00436
Eu1 -0.00228 0.07902 0.02894
Eu2 -0.01406 -0.02201 0.03355
Eu3 0.01120 -0.00995 0.02058

strain xz +2%
stress -0.0231 -0.0026 -0.0277 -0.0033 0.5027 0.0152
ε∞ 3.134946 3.109303 3.124203 0.008080 -0.004098 -0.000542
Cl1 -0.01286 0.00191 -0.00913
Cl2 0.01497 0.00563 -0.00885
Cl3 0.01201 -0.00373 0.00551
Cl4 0.02787 0.00493 0.00370
Cl5 0.00572 -0.00153 0.00221
Cl6 0.04145 -0.01008 -0.06056
Cl7 -0.01490 0.01238 -0.00198
Cl8 -0.01768 0.00320 -0.00215
Cl9 0.00276 -0.00233 -0.00151
Cl10 -0.04007 -0.01068 0.02128
Cl11 -0.01681 0.00958 -0.01869
Cl12 -0.04485 0.00064 0.00389
Cl13 0.00819 -0.00465 -0.00778
Cl14 -0.01363 -0.01489 0.00512
Cl15 0.00733 0.00131 -0.01020
Cl16 0.04687 0.00555 0.00090
Cl17 -0.02643 -0.00123 0.00301
Cl18 -0.00642 0.00980 0.00712
Cl19 -0.00749 -0.01324 -0.00399
Cl20 0.00692 -0.00199 0.01192
Cl21 0.02591 0.00336 0.00315
Cl22 0.00802 -0.01359 0.01326
Cl23 0.04503 0.00295 0.06331
Cl24 -0.00376 0.00307 0.00189
Mn1 0.02914 0.00364 -0.00370
Mn2 -0.05125 -0.02349 0.00177
Co1 -0.02732 0.02294 -0.01515
Sr1 0.04164 -0.00610 -0.00634
Sr2 -0.01374 -0.00259 0.00686
Sr3 -0.01762 0.00800 0.00647
Sr4 -0.04650 -0.00137 -0.00086
Sr5 -0.06280 0.00441 0.00303
Sr6 0.00549 -0.00349 0.00219
Eu1 0.02929 0.00018 -0.00269
Eu2 0.04208 0.00787 -0.01644
Eu3 0.02340 0.00356 0.00345

strain xz -2%
stress -0.0287 -0.0115 -0.0046 0.0002 -0.5028 -0.0202
ε∞ 3.135125 3.108916 3.124637 0.007980 0.005871 -0.001599
Cl1 0.01466 -0.00277 0.00965
Cl2 -0.01264 -0.00551 0.00610
Cl3 -0.01452 0.00387 -0.00921
Cl4 -0.02717 -0.00194 -0.00511
Cl5 -0.00504 -0.00043 -0.00567
Cl6 -0.03714 0.00533 0.06336
Cl7 0.01543 -0.00991 0.00242
Cl8 0.01725 -0.00532 0.00201
Cl9 -0.00249 0.00134 -0.00076
Cl10 0.03662 0.00938 -0.02426
Cl11 0.01842 -0.00822 0.01898
Cl12 0.04498 -0.00328 0.00312
Cl13 -0.00825 0.00591 0.00127
Cl14 0.01277 0.01654 -0.00591
Cl15 -0.01240 -0.00480 0.01372
Cl16 -0.04646 -0.00589 -0.00572
Cl17 0.02464 0.00232 0.00915
Cl18 0.00581 -0.01006 -0.00053
Cl19 0.00662 0.00943 0.00482
Cl20 -0.00866 0.00162 -0.01366
Cl21 -0.01873 -0.00562 -0.00434
Cl22 -0.00530 0.01338 -0.01831
Cl23 -0.04844 -0.00421 -0.06265
Cl24 -0.00117 -0.00545 0.00194
Mn1 -0.02462 -0.00492 -0.00055
Mn2 0.05291 0.02354 -0.00599
Co1 0.02407 -0.01878 0.01354
Sr1 -0.04478 0.00177 0.01128
Sr2 0.01592 0.00293 0.00287
Sr3 0.01713 -0.00629 -0.00994
Sr4 0.04533 0.00342 0.00286
Sr5 0.06308 0.00396 0.00116
Sr6 -0.00187 0.00298 0.00149
Eu1 -0.03142 0.00333 0.00656
Eu2 -0.04136 -0.00502 0.00664
Eu3 -0.02320 -0.00271 -0.01032

strain xy +2%
stress -0.0331 -0.0094 -0.0062 0.0039 0.0178 0.4774
ε∞ 3.135646 3.108741 3.124595 0.008017 0.001608 -0.003038
Cl1 0.02716 0.00065 0.00459
Cl2 -0.02282 -0.00691 -0.00061
Cl3 -0.02422 0.00122 -0.00338
Cl4 -0.05058 -0.00115 0.00029
Cl5 0.04113 -0.00429 -0.00173
Cl6 0.00843 -0.03899 -0.00779
Cl7 -0.04560 0.00271 0.00559
Cl8 0.03737 0.00098 0.00375
Cl9 -0.04174 0.00265 -0.00109
Cl10 -0.01594 0.01968 -0.00351
Cl11 -0.01128 -0.01551 -0.00168
Cl12 0.00453 0.00064 0.00502
Cl13 -0.00067 -0.00488 -0.00573
Cl14 -0.05255 0.00141 -0.01055
Cl15 -0.00011 -0.02020 0.00259
Cl16 0.00038 0.00083 0.00805
Cl17 0.01957 -0.00265 0.00121
Cl18 0.04951 -0.01426 0.00589
Cl19 0.04532 0.01375 -0.00490
Cl20 0.01411 0.00816 -0.00118
Cl21 -0.10447 -0.00666 0.00498
Cl22 -0.00316 0.03457 -0.01276
Cl23 -0.00256 0.04164 0.00590
Cl24 -0.00528 -0.00884 0.00258
Mn1 0.05241 -0.00616 -0.00018
Mn2 0.07535 -0.00985 -0.03183
Co1 0.04676 0.01500 0.02791
Sr1 0.10903 -0.00501 -0.00094
Sr2 0.04744 -0.00262 -0.00295
Sr3 0.05289 -0.00238 0.00836
Sr4 0.03274 -0.00497 0.00024
Sr5 -0.07172 0.00215 -0.00142
Sr6 -0.02917 0.00216 -0.00369
Eu1 -0.07276 0.00630 -0.00048
Eu2 -0.04773 0.00126 0.00460
Eu3 -0.06176 -0.00048 0.00490

strain xy -2%
stress -0.0131 -0.0153 -0.0049 -0.0026 -0.0175 -0.4830
ε∞ 3.135135 3.109493 3.124744 0.007905 0.000178 0.000874
Cl1 -0.02652 0.00045 -0.00343
Cl2 0.02489 0.00488 -0.00273
Cl3 0.02215 -0.00315 -0.00094
Cl4 0.05183 0.00865 -0.00174
Cl5 -0.03949 0.00110 0.00016
Cl6 -0.00847 0.03736 0.00959
Cl7 0.04575 0.00160 -0.00661
Cl8 -0.03881 -0.00517 -0.00409
Cl9 0.04128 -0.00216 -0.00116
Cl10 0.01339 -0.02261 0.00100
Cl11 0.01210 0.01498 0.00307
Cl12 -0.00427 -0.00427 -0.00210
Cl13 0.00112 0.00359 0.00455
Cl14 0.05236 0.00260 0.01004
Cl15 -0.00333 0.01637 0.00034
Cl16 -0.00048 -0.00380 -0.00836
Cl17 -0.02122 0.00424 0.00565
Cl18 -0.04799 0.01356 0.00008
Cl19 -0.04887 -0.01748 0.00450
Cl20 -0.01484 -0.00777 0.00257
Cl21 0.11336 0.00811 -0.00436
Cl22 0.00220 -0.03459 0.00999
Cl23 0.00321 -0.03960 -0.00653
Cl24 0.00195 0.00494 -0.00110
Mn1 -0.04620 0.00406 -0.00254
Mn2 -0.07999 0.00938 0.02883
Co1 -0.04566 -0.01105 -0.02950
Sr1 -0.11417 -0.00300 -0.00109
Sr2 -0.04396 -0.00183 0.00216
Sr3 -0.05434 0.00028 -0.00373
Sr4 -0.03257 0.00412 0.00834
Sr5 0.07199 0.00370 -0.00329
Sr6 0.03255 0.00031 -0.00122
Eu1 0.07047 -0.00078 -0.00299
Eu2 0.04755 0.00625 -0.00338
Eu3 0.06301 0.00675 0.00005
```

For the strain xx, ε∞ xx has the slope (3.115906 − 3.154737)/0.02 = -1.9416. The slope of the inverse is −ε∞⁻¹ (slope) ε∞⁻¹. Here and for the indices, ε∞ is the unstrained one of the permittivity's run, from a mesh of 2×2×2, whose xx, yy, zz, yz, xz and xy are 3.1350, 3.1089, 3.1244, 0.0080, 0.0009, -0.0011. With the light's pairs xx, yy, zz, yz, xz and xy as rows and the strains as columns, and averaged over the symmetry, p with the atoms held is:

```
 0.198   0.175   0.194  -0.008   0.000  -0.001
 0.185   0.199   0.186  -0.020  -0.001   0.002
 0.198   0.177   0.186   0.005   0.001   0.000
-0.005  -0.009   0.010   0.014   0.000   0.000
 0.001   0.000   0.002  -0.001   0.025  -0.004
-0.002   0.001  -0.001   0.000  -0.003   0.010
```

The strain's forces shift the atoms by the inverse of the force constants times those forces, and the Raman tensors turn the shifts into a further change of ε∞, 4π/V times their product. That adds:

```
 0.003   0.038   0.029   0.000  -0.004  -0.003
 0.042   0.031   0.042   0.002  -0.002  -0.007
 0.036   0.034   0.009   0.001   0.000  -0.001
 0.008   0.006  -0.001  -0.008  -0.001  -0.001
 0.000   0.007   0.002  -0.002  -0.006   0.005
-0.002  -0.006  -0.005   0.001   0.005   0.000
```

So the whole tensor is:

```
 0.200   0.213   0.223  -0.008  -0.004  -0.004
 0.226   0.229   0.227  -0.018  -0.003  -0.005
 0.234   0.211   0.196   0.006   0.001  -0.001
 0.003  -0.004   0.009   0.006  -0.002  -0.001
 0.001   0.007   0.003  -0.002   0.019   0.002
-0.003  -0.005  -0.005   0.001   0.002   0.010
```

The strain xx was repeated from a mesh of 3×3×2, which returned these values of ε∞ for its two senses:

```
3.121126 3.096746 3.106143 0.007726 0.000689 -0.001019
3.160623 3.132717 3.144794 0.006973 0.000992 -0.001372
```

Its largest entry is p₃₁ = 0.234. The tests of the frequencies move the ions' part by up to 0.0001, and an error of 1% in every Raman tensor, half of the largest change that the finer mesh made in a tensor's square, by up to 0.0002. That repeat moves its column by up to 0.0034. In quadrature, and rounded up, that is ±0.004. The cutoff and the size of the strains weren't tested.

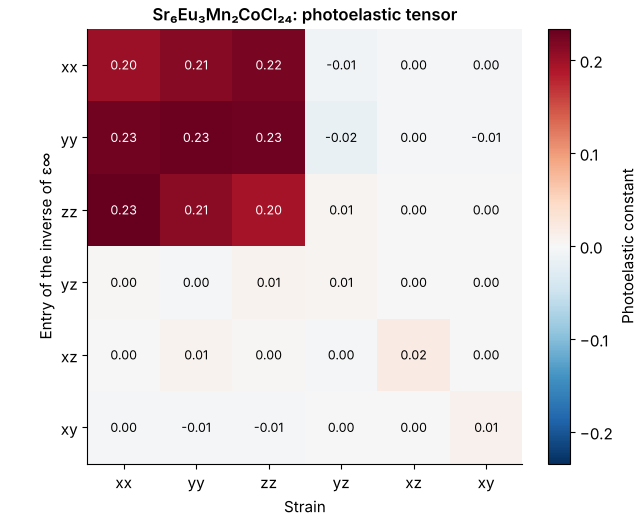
The photoelastic constants of polymorph S943 of Sr6Eu3Mn2CoCl24, with the atoms free: the change of each entry of the inverse of ε∞ for each strain.

The same stresses and forces give the elastic constants in GPa, with the atoms free:

```
47.9  27.2  25.5   0.0   0.3   1.9
27.2  56.8  24.9   3.7   0.2   0.9
25.5  24.9  58.5   0.0  -0.3   1.8
 0.0   3.7   0.0  12.1  -0.3   1.1
 0.3   0.2  -0.3  -0.3  19.8   1.3
 1.9   0.9   1.8   1.1   1.3  12.7
```

Their inverse gives the strains for a pressure of 1 GPa as -1.1676, -0.8504, -0.8497, 0.2362, -0.0086, 0.3342%. Through p, ε∞ then changes by 0.05973, 0.06360 and 0.06028 along x, y and z, and over 2n that is 0.01687, 0.01804 and 0.01705 in the index for each GPa.

Sound bends light in proportion to n⁶p²/ρv³. The density ρ is 3669 kg/m³, and the speed v of a compression along each axis, taken as √(C/ρ) with that axis's own constant, is 3613, 3935 and 3992 m/s. With the light's polarisation as rows and the sound's direction as columns, the figures in 10⁻¹⁵ s³/kg are:

```
7.16  6.24  6.56
8.88  7.06  6.65
9.66  6.05  5.00
```

That leaves out the coupling to shear waves along an axis of low symmetry.

The error bars are numerical, and rounded up. They leave out the functional's own error, which is usually the larger, and all effects of temperature.

These are this log's own runs. The modes and the unstrained crystal's tensors are from those of the earlier logs, whose wall times name their builds.

```
Our DFT code, r²SCAN+rVV10+U with spin, the stress and forces of a strained cell: 36 atoms (P1 at rest), 4×4×3 k-points, 500 eV, 71 s (median of 12 runs) on one NVIDIA H100 GPU
Our DFT code, HSE06 with spin, ε∞ of a strained cell: 36 atoms (P1 at rest), 2×2×2 k-points, 500 eV, 7.4 min (median of 12 runs) on one NVIDIA H100 GPU
Our DFT code, HSE06 with spin, ε∞ of a strained cell, from a finer mesh: 36 atoms (P1 at rest), 3×3×2 k-points, 500 eV, 21.7 min (median of 2 runs) on one NVIDIA H100 GPU
```
